# The statistical mechanics of KTlV6Ag2Au2O18 (part 2 of 2)

The nominal charges in KTlV6Ag2Au2O18 are K +1, Tl +1, V +5, Ag +1, Au +1 and O -2. This works out the orderings within each of its polymorphs, which polymorph is lowest at each temperature, and whether it would split into other compounds. These energies come from a learned interatomic potential, not from DFT, and are for static structures at zero pressure. Heights are in meV per atom above the lowest state that the search found. A structure is given by its space group, its conventional cell in Å and degrees, and one atom of each site, with its Wyckoff position and fractional coordinates. Wave vectors and meshes refer to the primitive cell that was calculated, which isn't always the one printed. An atom's neighbours are those within 1.2 times the distance of its nearest, with each distance scaled by the two atoms' covalent radii, and any within the sum of those radii.

## Framework F4

Framework F4 was taken from state S3247. In its cell of 60 atoms, K, Ag, Au and Tl share sites, which gives 207900 arrangements. With the shared sites taken as alike it has space group Pm, and 4 symmetry operations map the cell on itself. 1203 distinct ones were relaxed. A lattice cluster expansion proposed most of them, by importance sampling, but every energy is the potential's own. In 961 the atoms left the framework as they relaxed.

At 300 K, kT = 0.02585 eV. For F4, the 10 largest terms g exp(−ΔE/kT), with ΔE in eV for the cell of 60 atoms above its lowest ordering, and g the number of arrangements that an ordering stands for:
2 × exp(−0.0000/0.02585) = 2
4 × exp(−0.0524/0.02585) = 0.5274
4 × exp(−0.0719/0.02585) = 0.248
2 × exp(−0.0905/0.02585) = 0.0604
1 × exp(−0.0803/0.02585) = 0.04481
1 × exp(−0.0844/0.02585) = 0.03827
4 × exp(−0.1323/0.02585) = 0.02396
4 × exp(−0.1324/0.02585) = 0.02391
1 × exp(−0.1051/0.02585) = 0.01718
5.628 × exp(−0.1669/0.02585) = 0.008855
The other 1193 orderings add 0.02066.
Z = 3.013, so F = −kT ln Z = -0.0285 eV for the cell, or -0.48 meV/atom. The mean ΔE is 0.0235 eV, so S = ln Z + ⟨ΔE⟩/kT = 1.103 + 0.911 = 2.014 k for the cell, against ln 207900 = 12.245 k for a random arrangement.

At 900 K, kT = 0.07756 eV. For F4, the 10 largest terms g exp(−ΔE/kT), with ΔE in eV for the cell of 60 atoms above its lowest ordering, and g the number of arrangements that an ordering stands for:
4 × exp(−0.0524/0.07756) = 2.036
2 × exp(−0.0000/0.07756) = 2
4 × exp(−0.0719/0.07756) = 1.583
4 × exp(−0.1323/0.07756) = 0.7265
4 × exp(−0.1324/0.07756) = 0.7259
5.628 × exp(−0.1669/0.07756) = 0.6546
2 × exp(−0.0905/0.07756) = 0.6228
4 × exp(−0.1714/0.07756) = 0.4387
4 × exp(−0.1810/0.07756) = 0.3879
1 × exp(−0.0803/0.07756) = 0.3552
The other 1193 orderings add 3.595.
Z = 13.13, so F = −kT ln Z = -0.1997 eV for the cell, or -3.33 meV/atom. The mean ΔE is 0.1377 eV, so S = ln Z + ⟨ΔE⟩/kT = 2.575 + 1.776 = 4.351 k for the cell, against ln 207900 = 12.245 k for a random arrangement.

For F4 against temperature: the mean energy and the free energy of the arrangements (meV/atom above the lowest state, without vibrations), their entropy and heat capacity (k per atom), the lowest ordering's share, and the Warren–Cowley parameters of nearest shared sites (K-Ag, K-Au, K-Tl, Ag-Au, Ag-Tl, Au-Tl), which are negative where unlike neighbours are commoner than by chance. Where the atoms' sizes differ much, that shell can miss the longer bonds, and since the parameters are normalised by the overall composition they can then pass their usual bounds. An ordering's symmetry copies count as arrangements here. A random arrangement's entropy is 0.204 k per atom.
100 K: E +50.8, F +50.7, S 0.012, C 0.004, lowest 99%, α 1.00 1.00 1.00 1.00 -1.99 0.98; 100% has left the framework
200 K: E +51.0, F +50.6, S 0.021, C 0.025, lowest 87%, α 1.00 1.00 1.00 0.96 -1.64 0.67; 100% has left the framework
300 K: E +51.2, F +50.3, S 0.034, C 0.033, lowest 66%, α 1.00 0.99 0.97 0.87 -1.07 0.19; 100% has left the framework
450 K: E +51.6, F +49.8, S 0.047, C 0.032, lowest 42%, α 0.99 0.96 0.90 0.75 -0.48 -0.22; 98% has left the framework; 1.6% rests on samples worth 1 independent ones
600 K: E +52.1, F +49.2, S 0.056, C 0.033, lowest 29%, α 0.96 0.93 0.81 0.69 -0.18 -0.37; 96% has left the framework; 3.3% rests on samples worth 1 independent ones
750 K: E +52.5, F +48.4, S 0.064, C 0.041, lowest 21%, α 0.90 0.90 0.71 0.66 -0.03 -0.42; 94% has left the framework; 5.1% rests on samples worth 1 independent ones
900 K: E +53.1, F +47.5, S 0.073, C 0.053, lowest 15%, α 0.81 0.86 0.62 0.65 0.06 -0.45; 91% has left the framework; 7.3% rests on samples worth 2 independent ones
1050 K: E +53.9, F +46.5, S 0.082, C 0.065, lowest 11%, α 0.70 0.82 0.53 0.65 0.11 -0.46; 88% has left the framework; 10% rests on samples worth 4 independent ones
1200 K: E +54.8, F +45.4, S 0.091, C 0.073, lowest 8.5%, α 0.58 0.76 0.44 0.65 0.14 -0.47; 84% has left the framework; 14% rests on samples worth 6 independent ones
1500 K: E +56.8, F +42.8, S 0.108, C 0.079, lowest 4.9%, α 0.35 0.64 0.29 0.65 0.17 -0.49; 74% has left the framework; 23% rests on samples worth 12 independent ones
1800 K: E +58.8, F +39.8, S 0.122, C 0.080, lowest 2.8%, α 0.18 0.52 0.20 0.62 0.17 -0.49; 65% has left the framework; 32% rests on samples worth 19 independent ones

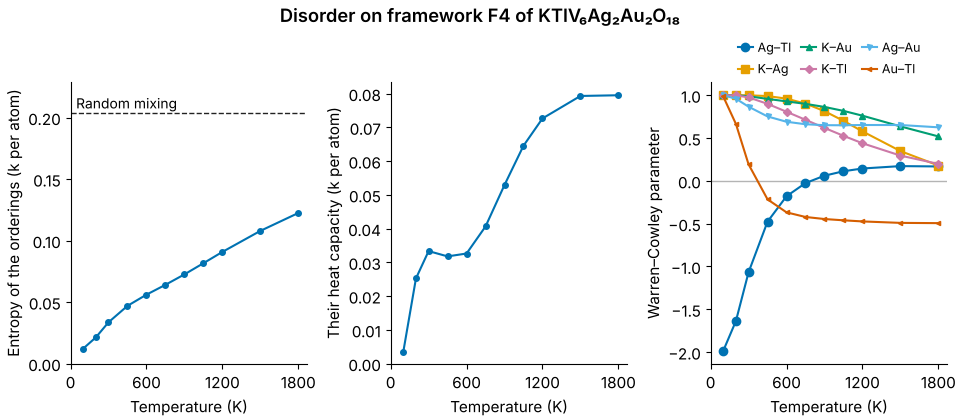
The orderings of framework F4 in equilibrium, without vibrations. Their entropy is 0.034 k per atom at 300 K and 0.073 at 900 K, against 0.204 for random mixing. A negative Warren–Cowley parameter means that unlike neighbours are commoner than by chance; up to 100% of the weight is on orderings that left the framework.

The lowest ordering of F4:
P1; a 6.216, b 9.896, c 15.838, α 95.5, β 100.2, γ 105.4
K 0.761 0.084 0.937
K 0.223 0.901 0.064
Tl 0.960 0.547 0.656
Tl 0.103 0.399 0.359
V 0.201 0.766 0.506
V 0.405 0.645 0.196
V 0.273 0.756 0.865
V 0.045 0.260 0.792
V 0.401 0.215 0.496
V 0.247 0.292 0.140
V 0.687 0.735 0.501
V 0.936 0.710 0.204
V 0.742 0.692 0.855
V 0.583 0.352 0.797
V 0.904 0.197 0.530
V 0.719 0.235 0.135
Ag 0.993 0.491 0.996
Ag 0.394 0.536 0.613
Ag 0.667 0.438 0.343
Ag 0.494 0.497 0.998
Au 0.200 0.060 0.301
Au 0.847 0.917 0.704
Au 0.665 0.987 0.332
Au 0.380 0.994 0.682
O 0.160 0.163 0.060
O 0.343 0.926 0.896
O 0.326 0.048 0.503
O 0.942 0.811 0.466
O 0.276 0.678 0.953
O 0.263 0.798 0.617
O 0.979 0.699 0.802
O 0.504 0.812 0.248
O 0.118 0.648 0.143
O 0.395 0.541 0.271
O 0.119 0.592 0.494
O 0.018 0.287 0.690
O 0.369 0.238 0.387
O 0.963 0.084 0.798
O 0.015 0.283 0.196
O 0.212 0.296 0.541
O 0.277 0.444 0.096
O 0.870 0.339 0.847
O 0.641 0.065 0.101
O 0.835 0.817 0.937
O 0.861 0.047 0.563
O 0.460 0.807 0.465
O 0.702 0.537 0.898
O 0.734 0.741 0.612
O 0.469 0.706 0.803
O 0.032 0.890 0.214
O 0.649 0.647 0.144
O 0.951 0.651 0.297
O 0.602 0.564 0.466
O 0.597 0.464 0.725
O 0.825 0.159 0.420
O 0.490 0.190 0.740
O 0.524 0.288 0.197
O 0.691 0.290 0.550
O 0.718 0.312 0.047
O 0.334 0.338 0.848
K has 7 O at 2.58–3.00 Å; Tl has 6 or 7 O at 2.60–3.07 Å (uncounted ones from 3.17); V has 4 or 5 O at 1.60–2.18 Å, not counting any longer bonds; Ag has 4 to 6 O at 2.22–2.62 Å (uncounted ones from 2.67); Au has 2 O at 1.96–2.03 Å.
Volume 15.23 Å³/atom. Energy +50.8 meV/atom.

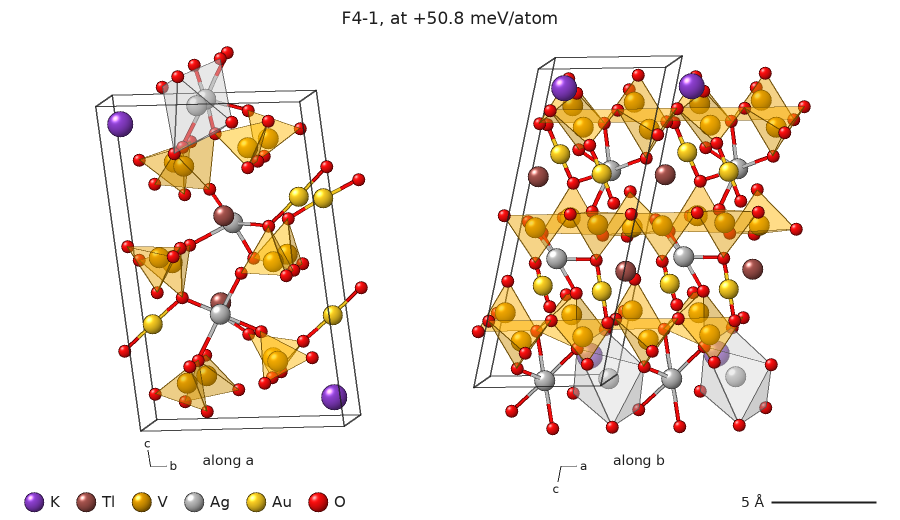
F4-1, at +50.8 meV/atom, seen along a (left) and along b (right), with its conventional cell outlined. Polyhedra are drawn round V and Ag where four to nine neighbours enclose it, and the bonds of K and Tl are left out.

The special quasirandom structure of F4, relaxed:
P1; a 6.162, b 9.507, c 16.716, α 93.0, β 98.4, γ 107.6
K 0.731 0.391 0.329
K 0.198 0.957 0.661
Tl 0.507 0.452 0.037
Tl 0.522 0.879 0.045
V 0.705 0.749 0.493
V 0.123 0.633 0.216
V 0.516 0.716 0.851
V 0.258 0.323 0.794
V 0.986 0.238 0.519
V 0.939 0.282 0.127
V 0.188 0.728 0.472
V 0.666 0.718 0.224
V 0.044 0.799 0.849
V 0.724 0.251 0.792
V 0.484 0.238 0.514
V 0.378 0.146 0.146
Ag 0.007 0.096 0.941
Ag 0.341 0.005 0.332
Ag 0.752 0.564 0.662
Ag 0.273 0.405 0.365
Au 0.860 0.057 0.328
Au 0.267 0.589 0.660
Au 0.030 0.602 0.008
Au 0.688 0.923 0.675
O 0.852 0.152 0.052
O 0.641 0.885 0.898
O 0.919 0.073 0.547
O 0.480 0.818 0.453
O 0.467 0.611 0.926
O 0.754 0.772 0.600
O 0.238 0.738 0.802
O 0.189 0.754 0.296
O 0.839 0.640 0.168
O 0.084 0.468 0.251
O 0.612 0.571 0.471
O 0.333 0.497 0.761
O 0.940 0.221 0.415
O 0.164 0.211 0.713
O 0.685 0.253 0.175
O 0.791 0.330 0.548
O 0.996 0.442 0.082
O 0.015 0.295 0.849
O 0.330 0.990 0.187
O 0.093 0.973 0.833
O 0.421 0.074 0.543
O 0.970 0.818 0.454
O 0.091 0.786 0.952
O 0.219 0.712 0.572
O 0.757 0.691 0.803
O 0.783 0.905 0.236
O 0.379 0.671 0.166
O 0.642 0.645 0.309
O 0.096 0.560 0.427
O 0.743 0.356 0.718
O 0.427 0.219 0.410
O 0.635 0.072 0.752
O 0.200 0.251 0.177
O 0.292 0.327 0.551
O 0.323 0.108 0.046
O 0.513 0.291 0.847
K has 6 or 7 O at 2.60–3.03 Å; Tl has 2 or 7 O at 2.49–3.07 Å (uncounted ones from 3.03); V has 4 O at 1.60–1.86 Å; Ag has 3 or 5 O at 2.22–2.58 Å; Au has 2 O at 1.95–2.03 Å.
Volume 15.31 Å³/atom. Energy +62.1 meV/atom.

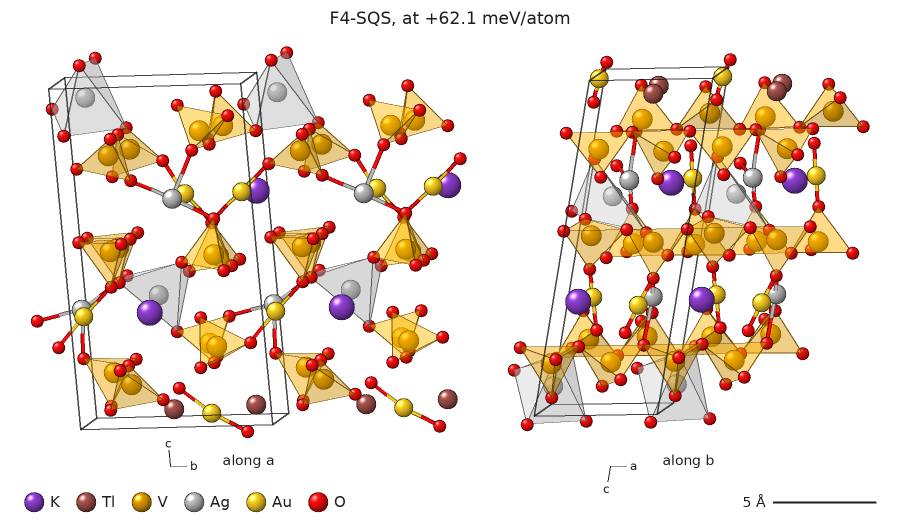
F4-SQS, at +62.1 meV/atom, seen along a (left) and along b (right), with its conventional cell outlined. Polyhedra are drawn round V and Ag where four to nine neighbours enclose it, and the bonds of K and Tl are left out.

## Competing phases

510 phases of these elements were relaxed in the same potential. They are known or predicted structures, some with an element swapped. The lowest mixture of them with the composition KTlV6Ag2Au2O18, by shares of the atoms, with formation energies in eV per atom:
0.2500 of VAgO3 (Cm), -1.6975
0.4000 of KV3O8 (P21/m), -2.3658
0.2000 of V3AgO8 (P-1), -2.0526
0.0833 of Tl2O3 (Ia-3), -0.7909
0.0667 of Au (Fm-3m), 0.0000
The mixture's formation energy is -1.8471 and that of the lowest state of KTlV6Ag2Au2O18 is -1.7972 eV per atom, so the crystal lies 49.9 meV/atom above the mixture at 0 K, without zero-point energy. At 0 K in this potential, KTlV6Ag2Au2O18 is unstable against decomposition into VAgO3, KV3O8, V3AgO8, Tl2O3 and Au. A competing phase that the list lacks would raise that height.

Other phases, with the space group that each started in, its formation energy in eV per atom and its height in meV per atom above that mixture's plane, which isn't unique, as the mixture has fewer phases than elements:
TlAu3O6 (C2/m) -0.266, 0
V4Ag2O11 (C2/m) -1.948, +1
K2V8O21 (C2/m) -2.352, +1
V18Ag7O48 (P1) -2.025, +4
V12Ag5O32 (Cm) -2.012, +5
TlV3O8 (P21/m) -2.164, +6
Au (P63/mmc) 0.009, +8
Au (Cmcm) 0.009, +8
Tl2V8O21 (C2/m) -2.191, +10
KV2AgO6 (C2/c) -2.060, +14
KV3O8 (Cmcm) -2.352, +14
AgAu8 (I4/mmm) -0.023, +14
VAgO3 (C2/c) -1.681, +16
AgAu7 (Fm-3m) -0.027, +16
Tl2O3 (R-3c) -0.774, +16
TlV2AgO6 (C2/c) -1.821, +18
Tl2O3 (Pbca) -0.771, +20
V2O5 (Pmmn) -2.286, +21
K3V5O14 (P31m) -2.383, +21
V6AgO15 (Cm) -2.194, +23
Tl3V5O14 (P31m) -2.056, +27
V2O5 (P21/m) -2.279, +28
AgAu4 (I4/m) -0.040, +28
Ag3Au13 (Amm2) -0.036, +28
AgAu3 (Pm-3m) -0.052, +33
AgAu5 (Cm) -0.022, +34
AgAu3 (I4/mmm) -0.050, +35
Ag2Au7 (P-31m) -0.038, +38
KVO3 (Pbcm) -2.411, +38
KV4O10 (Cmcm) -2.387, +39
K3Tl2V3O12 (C2/c) -1.995, +40
Ag3Au8 (C2/m) -0.051, +41
AgAu3 (P63/mmc) -0.043, +42
V4AgO10 (Cm) -2.130, +46
Ag3Au7 (C2/m) -0.055, +46
KVO3 (C2/c) -2.403, +47
AgAuO2 (P21/c) -0.114, +47
VAg3O4 (C2/c) -1.117, +48
Tl5V3O12 (C2/c) -1.634, +48
TlVO3 (Pbcm) -1.931, +48
TlV4O10 (C2/m) -2.220, +49
KVO3 (Pnma) -2.399, +50
V4Ag3O12 (P1) -1.717, +52
Ag2Au5 (C2/c) -0.041, +56
AgAu2 (Immm) -0.057, +57
KV4Ag11O16 (Pbca) -1.224, +59
VO3 (C2/m) -1.978, +59
AgAu6 (R-3) 0.011, +59
K2V3O8 (P4bm) -2.439, +60
V2AgO6 (P-1) -1.788, +60
K2V5O13 (I4mm) -2.370, +62
Tl2V5O13 (I4mm) -2.133, +64
V2O5 (Pnma) -2.242, +64
VAg3O4 (I-42m) -1.100, +64
Au2O3 (Fdd2) -0.025, +66
Ag3Au5 (Cmmm) -0.062, +66
AgAuO2 (Pmna) -0.094, +67
V3O7 (C2/c) -2.346, +68
TlAgO2 (R-3m) -0.527, +72
TlAgO2 (P63/mmc) -0.526, +72
Tl2V3O8 (P4bm) -2.066, +72
Ag2Au3 (P4/m) -0.063, +73
Tl2VO4 (Pnma) -1.611, +75
V3O7 (I4/mmm) -2.333, +80
Ag5Au7 (P-1) -0.061, +81
Ag3Au4 (Immm) -0.064, +82
KV2O5 (Pmmn) -2.446, +85
VAg2O4 (Pnma) -1.198, +85
V3O7 (Pmmn) -2.328, +86
TlAuO2 (R-3m) -0.427, +86
TlAuO2 (P63/mmc) -0.426, +87
K3TlV2O8 (P21/m) -2.102, +87
AgAu2O4 (I41/a) -0.046, +89
KV3O8 (C2/m) -2.277, +89
TlV2O6 (C2/m) -1.913, +92
TlV3O8 (C2/m) -2.077, +93
Ag4Au5 (I4/mmm) -0.056, +96
AgAu (P4/mmm) -0.070, +100
Tl5V3O10 (P41212) -1.752, +101
AgAu (Imma) -0.069, +101
V3AgO8 (C2/m) -1.952, +101
V4O9 (Pnma) -2.368, +104
Tl4V2O7 (P-3m1) -1.698, +106
V5O12 (P1) -2.262, +108
V2AuO6 (P-1) -1.700, +110
AgAuO2 (Pmmm) -0.049, +111
KV3O7 (C2/m) -2.456, +111
AgAu (R-3m) -0.054, +116
K5V3O10 (P41212) -2.388, +117
AuO (C2/c) 0.049, +124
AuO (P21/c) 0.049, +124
V5O12 (P21/c) -2.242, +128
Ag4Au3 (Immm) -0.065, +129
V5O12 (C2) -2.238, +131
VAg4O4 (I-4) -0.942, +132
Ag5Au4 (I4/mmm) -0.056, +133
V6O13 (P21/c) -2.398, +136
V6O13 (C2/m) -2.395, +138
V6O13 (P21/c) -2.395, +138
KV2O5 (Cmcm) -2.390, +140
Ag3Au2 (C2/m) -0.062, +142
V2Ag2O7 (C2/c) -1.413, +144
V6O13 (Fmmm) -2.389, +144
Au3O4 (P21/c) 0.062, +148
V2Ag2O7 (Fdd2) -1.407, +149
V4Au2O11 (C2/m) -1.758, +150
AuO (I41/a) 0.075, +151
O2 (C2/m) 0.000, +151
Ag7Au5 (Pmm2) -0.046, +152
Ag5Au3 (I-4m2) -0.059, +153
O2 (P41212) 0.003, +154
V2Ag2O7 (P-1) -1.401, +156
K4V2O7 (C2/m) -2.366, +160
V5O12 (C2) -2.209, +161
Tl2Ag5O6 (P-31m) -0.307, +163
Ag2Au (Immm) -0.060, +167
V2Ag3O8 (P21/c) -1.183, +172
V2Ag3O8 (P-1) -1.183, +172
Tl3VO4 (Imm2) -1.514, +180
K3V3O8 (P-3m1) -2.430, +183
Ag7Au3 (C2/m) -0.055, +183
Ag8Au3 (C2/m) -0.053, +194
Ag5Au2 (C2/c) -0.045, +198
Ag6Au5 (C2/m) 0.014, +199
Ag3Au (I4/mmm) -0.051, +204
Ag3Au (Pm-3m) -0.051, +204
V2Au2O7 (C2/c) -1.291, +204
Ag3Au (P63/mmc) -0.045, +210
Ag2O (Pn-3m) -0.055, +222
Ag2O (Cmce) -0.055, +222
VO2 (P21/c) -2.441, +224
Ag7Au2 (P-31m) -0.036, +228
Ag4Au (I4/m) -0.042, +230
VO2 (P42/mnm) -2.433, +233
Ag3O (P-31m) -0.056, +237
Ag13Au3 (Amm2) -0.036, +240
Ag2O (Ibam) -0.036, +240
KAu2O4 (I41/a) -0.431, +241
AgO (P21/c) 0.000, +246
AgO (I41/a) 0.003, +248
Ag5Au (Cmmm) -0.034, +249
K2TlVO4 (Pmmn) -2.032, +249
KAuO2 (Pmmm) -0.850, +250
KAuO2 (C2/m) -0.839, +261
KAuO2 (Cmcm) -0.837, +263
Ag13Au2 (P-1) -0.026, +268
Ag7Au (Fm-3m) -0.026, +271
Ag8Au (I4/mmm) -0.024, +279
Ag4O3 (I41/amd) 0.021, +280
K3VO4 (Pnma) -2.291, +284
TlO (Aem2) -0.667, +284
AgO (C2/c) 0.040, +285
AgO (Cccm) 0.040, +285
V9O17 (P-1) -2.468, +294
V9O17 (P-1) -2.467, +295
K3V14O28 (I4/m) -2.466, +295
Ag6Au (R-3m) 0.006, +298
Ag4O3 (P4/mmm) 0.040, +299
K3VO4 (P213) -2.274, +300
V8O15 (P-1) -2.473, +302
TlV4O8 (C2/m) -2.288, +307
KV4O8 (I4/m) -2.468, +307
K2V2O5 (C2/m) -2.397, +308
V7O13 (P-1) -2.475, +316
KAu12 (I4/mmm) 0.012, +327
Ag3O4 (P21/c) 0.097, +329
V6O11 (P-1) -2.483, +330
K3VO4 (Pmn21) -2.244, +330
V6O11 (P-1) -2.482, +332
Ag2O (P-3m1) 0.062, +339
Ag (Fm-3m) 0.000, +340
Ag (P63/mmc) 0.001, +341
KTlO2 (R-3m) -1.196, +342
Ag (P63/mmc) 0.004, +344
V5O9 (P-1) -2.494, +351
KO8 (P1) -0.234, +356
Ag2O3 (Fdd2) 0.132, +359
K3VO4 (I-42m) -2.208, +366
TlAu5 (P6/mmm) 0.079, +371
KO8 (Cm) -0.214, +376
V6O11 (Cmcm) -2.424, +389
KO8 (C2) -0.200, +390
V4O7 (P-1) -2.504, +390
Tl4O3 (P21/m) -0.672, +394
KV6O11 (P63/mmc) -2.487, +397
KV4O8 (C2/m) -2.367, +409
K2Ag2Au15 (R-3m) -0.058, +409
KAg6Au6 (Immm) -0.050, +422
K2O9 (P21/c) -0.427, +442
K2VO3 (Cmcm) -2.273, +451
Tl2Au7 (R-3m) 0.063, +452
KV2O4 (Pmmn) -2.417, +453
KO4 (Immm) -0.486, +455
V3O5 (P21/c) -2.520, +460
V3O5 (C2/c) -2.520, +460
KAg3O2 (Ibam) -0.439, +465
KTlAu10 (Pmmm) -0.019, +468
KV2O4 (P-1) -2.388, +482
KAgO2 (Pmmm) -0.695, +490
TlAu3 (C2/m) 0.055, +493
KAgO2 (C2/m) -0.686, +499
KAgO2 (P21/c) -0.686, +500
KAg8Au4 (I4/mmm) -0.025, +500
KAgO2 (Cmcm) -0.683, +502
KO3 (I4/mcm) -0.628, +510
TlAu3 (Pmmn) 0.083, +520
KV2O4 (Pnma) -2.350, +520
TlAg8 (I4/mmm) 0.026, +522
KO3 (Imm2) -0.613, +525
TlAg7 (Fm-3m) 0.033, +549
K3Au2O4 (Cmcm) -0.880, +553
KAuO (I4/mmm) -0.860, +556
KO2 (Immm) -0.906, +561
KAu5 (P6/mmm) -0.120, +563
KO2 (C2/m) -0.903, +564
KO2 (I4/mmm) -0.903, +564
KO2 (P21/c) -0.894, +573
KTl2Au9 (R-3m) -0.040, +594
V5O8 (C2/m) -2.443, +610
TlAu2 (Fd-3m) 0.035, +619
K4Ag3O6 (C2/m) -0.780, +629
TlAu2 (P63/mmc) 0.051, +635
V2O3 (C2/c) -2.523, +645
Tl2O (R-3m) -0.569, +648
Tl2O (C2/m) -0.569, +648
V2O3 (Ia-3) -2.516, +652
K3Ag2O4 (Cmcm) -0.829, +680
KAgO (I4/mmm) -0.844, +686
K3AuO3 (P21/c) -1.126, +695
KAg2Au3 (P6/mmm) -0.092, +705
KAg12 (I4/mmm) 0.076, +705
K3AuO3 (P42/mnm) -1.112, +709
Tl3Au5 (P-1) 0.067, +724
K2AuO2 (I4/mmm) -0.976, +724
V2O3 (C2/m) -2.439, +730
K2O3 (I-43d) -0.999, +731
K2Tl12O7 (P-3) -0.707, +734
KV10O15 (Cmce) -2.459, +745
Tl2Au3 (Fdd2) 0.064, +764
K2Ag5Au5 (Pmmm) -0.059, +766
K7Ag3O8 (P1) -0.951, +767
K2Au7 (R-3m) -0.139, +772
Tl2Au3 (P-3m1) 0.096, +796
KVO2 (P63/mmc) -2.218, +806
KVO2 (R-3m) -2.217, +806
K2Ag17 (R-3m) 0.072, +807
K3TlO3 (P21/c) -1.262, +809
KAg3Au2 (P6/mmm) -0.039, +814
K3TlO3 (C2/m) -1.252, +819
Tl3Au4 (P21/m) 0.071, +821
K4AuO4 (I4/m) -1.052, +837
Tl6Au7 (R-3m) 0.040, +848
K3AgO3 (P21/c) -1.016, +854
Tl6AuO2 (C2/m) -0.341, +860
VAu8 (I4/mmm) 0.010, +865
Tl5Au6 (Cmmm) 0.078, +874
KAu3 (R-3m) -0.145, +880
K5Tl2O5 (C2/m) -1.162, +901
TlAu (P21/m) 0.033, +908
KO (Cmce) -1.216, +909
KO (Immm) -1.215, +909
TlAu (P63/mmc) 0.043, +919
TlAu (Pnma) 0.051, +926
KO (P-62m) -1.196, +929
K3AgAu8 (R3m) -0.118, +935
KTlO (C2/m) -1.059, +941
KV13O18 (R3) -2.397, +942
K3Ag2Au7 (R-3m) -0.139, +943
K5AuO4 (P4/n) -1.147, +963
K3AuO2 (P41212) -1.119, +981
K3AuO2 (P42/mnm) -1.101, +998
K5TlO4 (Pbca) -1.277, +1008
V3O4 (Fd-3m) -2.373, +1010
V3O4 (Pbcm) -2.364, +1020
KAg5 (P6/mmm) 0.063, +1029
Tl5Au4 (C2/m) 0.064, +1037
K3TlAu8 (R3m) -0.133, +1037
KTl2Au4 (I4/mcm) -0.048, +1038
Tl4Au3 (P-3) 0.040, +1040
Tl7Au5 (Cm) 0.065, +1086
K3AgO2 (P212121) -1.056, +1100
K3Au7 (Cmmm) -0.127, +1103
Tl3Au2 (Pnma) 0.070, +1121
K3AgO2 (Ibam) -1.034, +1123
Tl4O (P-3m1) -0.294, +1136
Tl5Au3 (Pbam) 0.063, +1157
Tl7Au4 (P-6m2) 0.049, +1163
Tl2Au (I4/mcm) 0.010, +1177
KAu2 (P63/mmc) -0.182, +1184
KAu2 (Fd-3m) -0.178, +1188
Tl2Au (C2/m) 0.022, +1189
Tl2Au (Fm-3m) 0.028, +1195
Tl2Au (I4/mcm) 0.050, +1217
K2Ag7 (R-3m) 0.069, +1244
K4TlAu8 (C2/m) -0.140, +1255
K3TlO2 (Pnma) -1.135, +1257
Tl7Au3 (Im-3m) 0.038, +1264
KTl6Au4 (P-6m2) -0.058, +1270
KTl6Au4 (Fddd) -0.044, +1283
VAu5 (Cmmm) 0.006, +1288
Tl5Au2 (C2/c) 0.040, +1290
K2AgAu3 (C2/m) -0.128, +1295
Tl3Au (Cmcm) 0.016, +1329
KTl4Au3 (P4/mmm) -0.043, +1345
K5Au3O2 (Pbam) -0.734, +1346
K2Tl12Au7 (P-6) -0.037, +1354
K3TlAu5 (Imma) -0.183, +1378
K3Tl5Au6 (Immm) -0.121, +1383
KTl2Au2 (C2/m) -0.105, +1414
Tl4Au (P4/nbm) 0.020, +1420
KAg3 (R-3m) 0.149, +1428
KTl2Au2 (I4/mmm) -0.076, +1444
K2Au3 (Cmce) -0.183, +1457
K5TlO3 (C2/m) -1.064, +1458
K2Au3 (Immm) -0.181, +1459
Tl5Au (Pnma) 0.022, +1481
K2TlAu3 (Pmma) -0.170, +1488
VAu4 (I4/m) -0.044, +1495
KTl4Au2 (Pnma) -0.089, +1497
K7Au5O2 (Immm) -0.554, +1516
Tl13Au2 (P-1) 0.025, +1542
K2Ag3Au (C2/m) 0.011, +1547
Tl7Au (R-3m) 0.042, +1574
K2Tl5Au3 (Cmc21) -0.107, +1588
Tl8Au (I4/mmm) 0.035, +1591
K2AgAu2 (Immm) -0.113, +1595
K3Ag7 (Cmmm) 0.129, +1596
K2O (Fm-3m) -1.182, +1601
K2O (Pbca) -1.182, +1601
K2O (Immm) -1.182, +1601
K3Au4 (Cmcm) -0.146, +1610
K3Tl4Au4 (Immm) -0.143, +1612
K3Tl7Au4 (C2/m) -0.110, +1644
Tl12Au (Im-3) 0.036, +1652
Tl15Au (P-6m2) 0.030, +1672
KAg2 (P63/mmc) 0.081, +1674
KAg2 (Fd-3m) 0.096, +1689
V9Au31 (P4/m) -0.020, +1711
K3AuO (Pm-3m) -0.752, +1737
Tl (P63/mmc) 0.000, +1750
Tl (Im-3m) 0.000, +1751
Tl (Fm-3m) 0.002, +1753
Tl (P63/mmc) 0.003, +1753
K5AuO2 (Cmcm) -0.844, +1755
KTl2Au (Cmcm) -0.144, +1756
K8Au2O3 (C2/m) -0.794, +1763
KTl4Au (Pmma) -0.086, +1764
K10Au4O3 (I4/mmm) -0.672, +1766
K2Ag2Au (Immm) -0.004, +1771
K7Au3O2 (I4/mmm) -0.638, +1778
K3TlAg5 (Imma) 0.044, +1793
KTlAu (Pnma) -0.155, +1795
VO (Pm-3m) -2.126, +1797
K3AuO (P63/mmc) -0.684, +1805
K4Au2O (I4/mmm) -0.555, +1808
K3Tl2Au3 (Cmcm) -0.141, +1834
K2TlAu2 (C2/c) -0.152, +1838
K12Au3O4 (Im-3m) -0.760, +1861
K2TlAg3 (Pmma) 0.036, +1863
K6Au4O (P4/mnc) -0.384, +1865
K3TlAu3 (C2/m) -0.135, +1872
VAu3 (P4/mmm) -0.048, +1875
KAu (P63/mmc) -0.145, +1904
K8Au6O (R-3) -0.289, +1907
KAu (Cmcm) -0.133, +1916
KTl11 (P6/mmm) -0.022, +1924
K3AgO (Pm-3m) -0.632, +1926
KTl12 (I4/mmm) -0.004, +1928
VAu3 (P63/mmc) 0.005, +1929
KAu (Pm-3m) -0.113, +1936
K2Ag3 (Immm) 0.098, +1941
K2Ag3 (Cmce) 0.103, +1946
KTl8 (I4/mmm) -0.048, +1963
K7Ag3O2 (Cmmm) -0.499, +2002
K6AuO2 (C2/m) -0.755, +2010
K7Au2O2 (C2/m) -0.619, +2017
KTl7 (Fm-3m) -0.019, +2025
K4AgAu3 (Pmm2) -0.066, +2025
K14Au6O3 (P3) -0.442, +2073
K7Au4O (C2/m) -0.328, +2075
KTl5 (Cmmm) -0.064, +2077
K2Tl3Au (Cm) -0.148, +2094
K2AgAu (Cmcm) -0.039, +2096
K6Au3O (R-3) -0.367, +2108
K9Au3O2 (P-3m1) -0.537, +2119
K6Au5 (Immm) -0.105, +2130
K3Tl13 (Amm2) -0.056, +2135
K5Au4 (P21/c) -0.130, +2146
K5Au4 (C2/m) -0.126, +2151
V2Au5 (C2/m) -0.040, +2159
KTl4 (I4/mmm) -0.058, +2162
K3Tl11 (Immm) -0.087, +2166
K2Tl7 (P-3m1) -0.091, +2182
K5Ag6 (Cmmm) 0.159, +2208
K6Ag7 (R-3m) 0.140, +2214
K12Au5O2 (C2/m) -0.383, +2221
KTl3 (Cmcm) -0.114, +2224
K4Au3 (P-3) -0.108, +2234
K12Au7O (R-3) -0.224, +2243

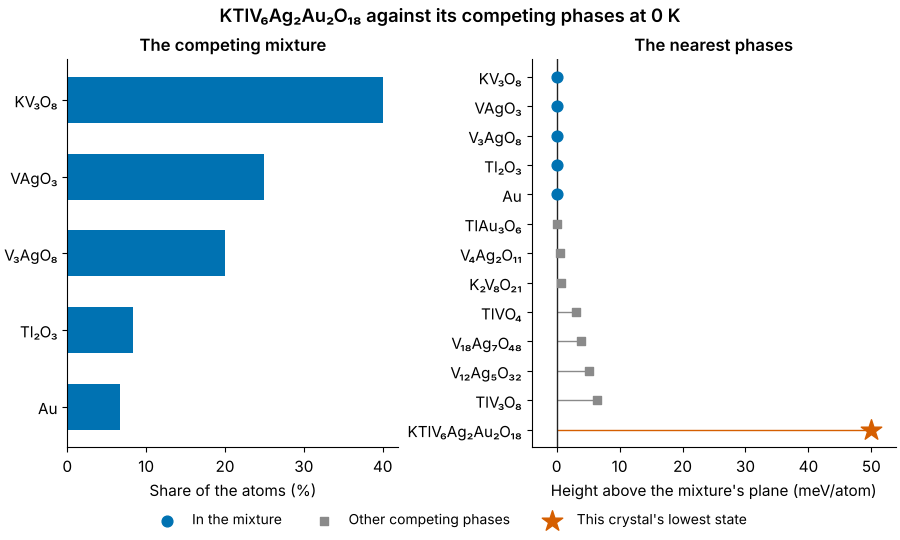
At 0 K the lowest state of KTlV6Ag2Au2O18 lies 49.9 meV/atom above the lowest mixture of the competing phases that were tried, which by shares of the atoms is 40% KV3O8, 25% VAgO3, 20% V3AgO8, 8.3% Tl2O3 and 6.7% Au. On the right, the lowest form of each nearby phase is set against a plane through the mixture's energies. With fewer phases than elements that plane isn't unique, so the other phases' heights depend on its choice.

## The polymorphs against temperature

A polymorph is one ordered structure, or one framework with all its orderings, and states of nearly the same structure count as one. Its free energy is its static energy, with the free energy of its own orderings if it has any, plus harmonic vibrations, which for a framework are interpolated between those of up to three orderings. The symmetry copies of a framework's lowest ordering don't count as entropy in it, though some may remain where its symmetry wasn't found. Polymorphs don't mix: at each temperature the crystal takes the one of lowest free energy. The harmonic estimate flatters floppy frameworks, above all when hot, and knows nothing of melting. Orderings are worked out for only a few frameworks at most, so any other polymorph has no entropy of mixing, and its free energy is an upper bound.

The polymorphs in order of free energy at 300 K, with the space group (at a tolerance of its own, so it can differ from the other tables') and the volume in Å³/atom of the lowest state, and the energy in meV per atom above the products: static, and then the free energy at 100, 300, 600 and 900 K:
F1, P1, 13.60: +49.9; +49.7, +49.4, +61.8, +74.2 (orderings of one framework)
F3-1, P1, 13.58: +50.6; +50.6, +50.7, +63.6, +76.5 (vibrations borrowed from the most alike state)
F2, P1, 13.61: +52.7; +52.3, +51.9, +64.0, +76.2 (orderings of one framework)
F3, P1, 13.44: +53.4; +53.3, +53.2, +65.6, +77.4 (orderings of one framework)
S44, P1, 13.62: +56.1; +56.1, +56.3, +69.5, +83.2
S185, P1, 13.50: +59.9; +58.8, +56.8, +66.7, +77.1
S103, P1, 13.87: +58.2; +57.5, +57.2, +69.6, +82.2
S112, P1, 13.46: +58.4; +57.8, +57.9, +70.8, +84.1
S125, P1, 13.66: +58.9; +58.3, +58.1, +70.6, +83.4
S161, P1, 13.46: +59.5; +58.6, +58.1, +70.2, +82.6
S123, P1, 13.46: +58.8; +58.1, +58.2, +71.1, +84.3
S158, P1, 13.46: +59.5; +58.8, +58.8, +71.6, +84.8
S188, P1, 13.66: +60.0; +59.3, +59.0, +71.3, +84.0
S687, P1, 15.60: +66.0; +66.5, +64.5, +74.9, +85.9
S876, P1, 15.07: +68.3; +67.9, +65.1, +72.9, +81.2 (its lowest state is S808)
S917, P1, 15.62: +69.7; +69.5, +66.3, +74.5, +83.2 (its lowest state is S883)
S1018, P1, 15.22: +71.6; +70.9, +67.6, +75.7, +84.3
S1140, P1, 15.27: +73.0; +72.1, +68.2, +75.3, +83.0 (soft modes, so its free energy is rough)
S1496, P1, 15.34: +75.7; +75.2, +72.0, +80.3, +89.1
F4-1, P1, 15.23: +100.7; +98.9, +94.3, +99.9, +106.0 (vibrations borrowed from the most alike state; soft modes, so its free energy is rough)

Would KTlV6Ag2Au2O18 split into other compounds? At each temperature in K, its lowest polymorph, that polymorph's free energy in meV per atom above the products', so that it splits where this is positive, and the reaction:
0 (static): S1, +49.9; 2 KTlV6Ag2Au2O18 → 3 VAgO3 + 2 KV3O8 + V3AgO8 + Tl2O3 + 4 Au
100: F1, +49.7; 2 KTlV6Ag2Au2O18 → 2 KV3O8 + Tl2O3 + 4 Au + 2 VAgO3 + V4Ag2O11
200: F1, +48.6; 2 KTlV6Ag2Au2O18 → 2 KV3O8 + Tl2O3 + 4 Au + 2 VAgO3 + V4Ag2O11
300: F1, +49.4; 2 KTlV6Ag2Au2O18 → 2 KV3O8 + 2 TlV2AgO6 + 4 Au + 2 VAgO3 + O2 (gas)
450: F1, +55.5; 6 KTlV6Ag2Au2O18 → 2 KV2AgO6 + 4 KV3O8 + 6 TlV2AgO6 + 12 Au + 2 V4Ag2O11 + 3 O2 (gas)
600: F1, +61.8; 6 KTlV6Ag2Au2O18 → 2 KV2AgO6 + 4 KV3O8 + 6 TlV2AgO6 + 12 Au + 2 V4Ag2O11 + 3 O2 (gas)
750: F1, +67.9; 6 KTlV6Ag2Au2O18 → 2 KV2AgO6 + 4 KV3O8 + 6 TlV2AgO6 + 12 Au + 2 V4Ag2O11 + 3 O2 (gas)
900: F1, +74.2; 17 KTlV6Ag2Au2O18 → 2 V12Ag5O32 + 7 KV2AgO6 + 10 KV3O8 + 17 TlV2AgO6 + 34 Au + 9 O2 (gas)

In this potential, at 100 and 200 K KTlV6Ag2Au2O18 is unstable, and would split into Au, KV3O8, Tl2O3, V4Ag2O11 and VAgO3; at 300 K it is unstable, and would split into Au, KV3O8, TlV2AgO6, VAgO3 and O2 gas; at 450, 600 and 750 K it is unstable, and would split into Au, KV2AgO6, KV3O8, TlV2AgO6, V4Ag2O11 and O2 gas; at 900 K it is unstable, and would split into Au, KV2AgO6, KV3O8, TlV2AgO6, V12Ag5O32 and O2 gas. The products are the lowest mixture of the competing phases at each temperature, as ordered harmonic solids or ideal gases at 1 bar. There are no liquids, so a temperature at which a gas appears is rough. They form no solid solutions, which flatters a hot crystal. Nothing here says how fast it would split. Tl2O3 had over 1% of imaginary modes in a small supercell, which were counted as real, so the products' free energy is rough. At 300 K, the form of TlV2AgO6 that is used had over 1% of imaginary modes in a small supercell, so the products' free energy is rough.

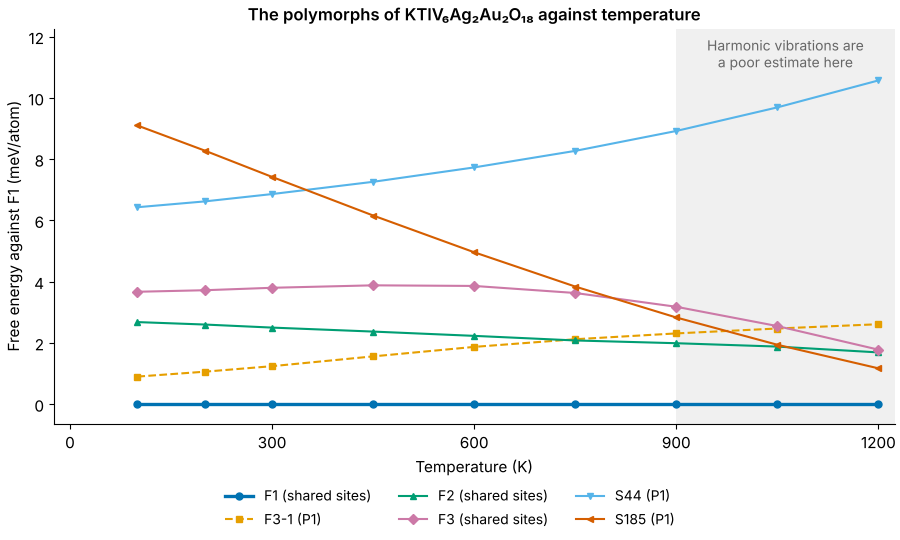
The free energies of the 6 polymorphs that come nearest to the lowest at some temperature up to 900 K, each with harmonic vibrations and any orderings of its own. The lowest is F1 from 100 to 900 K. The next is F3-1 at 300 K, 1.2 meV/atom higher, and F2 at 900 K, 2.0 meV/atom higher. Dashed lines are rough: F3-1 has a like state's vibrations.

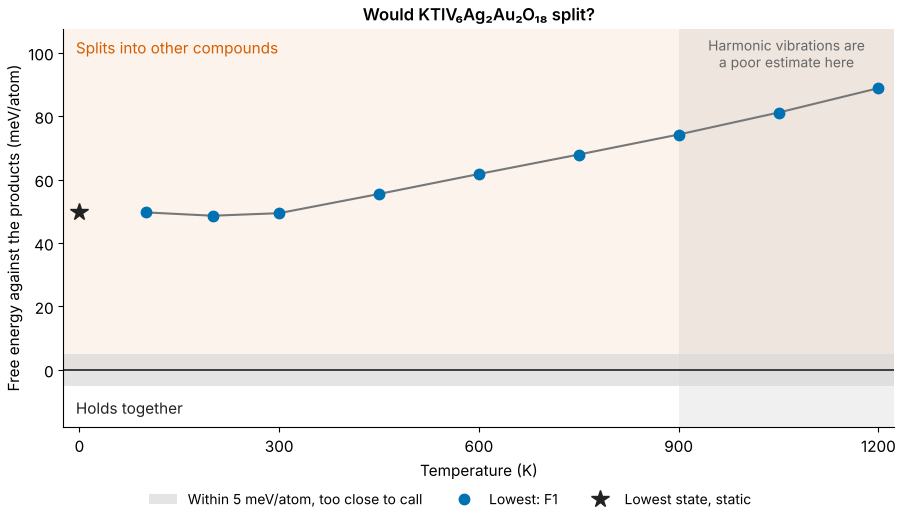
The free energy of the lowest polymorph against the lowest products at each temperature, in the learned potential with harmonic vibrations on both sides. It lies at +49.4 meV/atom at 300 K and +74.2 at 900 K. The products are Au, KV3O8, TlV2AgO6, VAgO3 and O2 gas at 300 K, and Au, KV2AgO6, KV3O8, TlV2AgO6, V12Ag5O32 and O2 gas at 900 K. By 1200 K they are Au, K2V5O13, KV2AgO6, TlV2AgO6, V6AgO15 and O2 gas. They form no solid solutions, and nothing is allowed to melt.
